# Adsorption of small molecules: BeCr2Pt2F12, polymorph S10

The nominal charges in BeCr2Pt2F12 are Be +2, Cr +3, Pt +2 and F -1.

## Set-up

The slabs are cut from polymorph S10, as DFT relaxed it. Its indices are those of the surface energies.

The adsorption energy is E = E_both − E_slab − E_molecule, which is negative where the molecule binds. It bears on how the crystal takes to air, and on its use as a sensor or a catalyst.

The face is (001), on its best cut. It is the upper side of the (001) slab, whose other side differs and isn't searched. It is in a slab of 136 atoms whose surface cell is 8.96 by 9.61 Å at 90.2°, with one molecule in it. The sites are searched in PET-MAD, an open machine-learned potential trained on r²SCAN, with the D3 dispersion correction added. D3 alone treats Cr as Cu and Pt as Au. In each try the molecule is turned at random, lowered at a random place until it touches, and relaxed together with 32 of the slab's atoms. Those over 4 Å under the top are held. So are the magnetic atoms and their nearest neighbours, out to 1.15 times each one's shortest distance, where PET-OMat had relaxed them, since PET-MAD has no spin. Any binding to them is therefore unsure, in either direction. Water is also started split, as OH and H. A molecule counts as split if its own bonds have changed. After each try the molecule is taken away and the face relaxed again. If that lies over 0.05 eV under the clean face, the molecule has also set off a change of the face, and E_slab is the changed face's energy. A try doesn't count if it gains over 6 eV, if it only swaps an H with the slab, or if the molecule or a piece of it ends over 4.5 Å from the slab.

## The search

PET-MAD returned −799.2198 eV for the clean slab, and the following for the molecules alone.

| Molecule | Energy (eV) | Bonds (Å) |
| --- | --- | --- |
| H₂O | −15.3019 | O–H 0.96, O–H 0.96 |
| CO₂ | −24.7570 | C–O 1.16, C–O 1.16 |
| CO | −16.0395 | O–C 1.13 |
| NH₃ | −20.7768 | N–H 1.01, N–H 1.01, N–H 1.01 |

### H₂O

The contacts are the shortest distance from each of the molecule's elements to the slab, and name the molecule's atom first. The height is its mean above the face's outermost atom.

| Started | Ended | Energy (eV) | E_slab (eV) | Adsorption energy (eV) | Its bonds (Å) | Closest contacts (Å) | Height (Å) | Face's largest move (Å) | Counts |
| --- | --- | --- | --- | --- | --- | --- | --- | --- | --- |
| whole | whole | −815.7982 | −799.2198 | −1.276 | O–H 0.97, O–H 1.00 | H–F 1.56, O–Pt 2.18 | 0.71 | 0.28 | yes |
| split | whole | −815.7970 | −799.2198 | −1.275 | O–H 0.97, O–H 1.00 | H–F 1.56, O–Pt 2.18 | 0.73 | 0.28 | yes |
| whole | whole | −815.7967 | −799.2198 | −1.275 | O–H 0.97, O–H 1.00 | H–F 1.56, O–Pt 2.18 | 0.71 | 0.28 | yes |
| whole | whole | −815.7965 | −799.2198 | −1.275 | O–H 0.97, O–H 1.00 | H–F 1.56, O–Pt 2.18 | 0.73 | 0.31 | yes |
| whole | whole | −815.7651 | −799.2198 | −1.243 | O–H 0.97, O–H 1.00 | H–F 1.55, O–Pt 2.20 | 0.53 | 0.41 | yes |
| whole | whole | −815.7648 | −799.2198 | −1.243 | O–H 0.97, O–H 1.00 | H–F 1.55, O–Pt 2.20 | 0.56 | 0.43 | yes |
| whole | whole | −815.7645 | −799.2198 | −1.243 | O–H 0.97, O–H 1.00 | H–F 1.56, O–Pt 2.20 | 0.58 | 0.43 | yes |
| split | whole | −815.6175 | −799.2198 | −1.096 | O–H 0.96, O–H 1.10 | H–F 1.27, O–Pt 2.05 | −0.29 | 2.44 | yes |
| split | whole | −815.6159 | −799.2198 | −1.094 | O–H 0.96, O–H 1.10 | H–F 1.27, O–Pt 2.06 | −0.29 | 2.44 | yes |
| whole | whole | −815.4424 | −799.2198 | −0.921 | O–H 0.97, O–H 0.97 | H–F 2.17, O–Pt 2.27 | 0.82 | 0.35 | yes |
| split | split | −814.3142 | −799.2198 | 0.208 | O–H 0.97 | H–F 0.97, O–Pt 1.96 | 0.31 | 0.38 | yes |
| split | split | −814.2967 | −799.2198 | 0.225 | O–H 0.97 | H–F 0.94, O–Pt 1.97 | 0.20 | 0.56 | yes |
| split | split | −813.3188 | −799.2198 | 1.203 | O–H 0.97 | H–Pt 1.66, O–Pt 1.95 | −0.62 | 1.02 | yes |
| split | split | −813.0108 | −799.2198 | 1.511 | O–H 0.97 | H–F 1.09, O–Pt 1.95 | −0.49 | 0.51 | yes |

### CO₂

| Started | Ended | Energy (eV) | E_slab (eV) | Adsorption energy (eV) | Its bonds (Å) | Closest contacts (Å) | Height (Å) | Face's largest move (Å) | Counts |
| --- | --- | --- | --- | --- | --- | --- | --- | --- | --- |
| whole | whole | −824.5951 | −799.2198 | −0.618 | C–O 1.15, C–O 1.17 | O–Pt 2.46, C–F 2.65 | 1.46 | 0.37 | yes |
| whole | whole | −824.5933 | −799.2198 | −0.616 | C–O 1.15, C–O 1.17 | O–Pt 2.46, C–F 2.71 | 1.54 | 0.36 | yes |
| whole | whole | −824.5877 | −799.2198 | −0.611 | C–O 1.15, C–O 1.17 | O–Pt 2.61, C–F 2.73 | 1.36 | 0.33 | yes |
| whole | whole | −824.5773 | −799.2198 | −0.600 | C–O 1.15, C–O 1.17 | O–Pt 2.50, C–F 2.70 | 1.35 | 0.41 | yes |
| whole | whole | −824.5614 | −799.2198 | −0.585 | C–O 1.15, C–O 1.17 | O–Pt 2.49, C–F 2.69 | 1.69 | 0.38 | yes |
| whole | whole | −824.5476 | −799.2198 | −0.571 | C–O 1.15, C–O 1.17 | O–Pt 2.70, C–F 2.85 | 1.43 | 0.28 | yes |
| whole | whole | −824.2827 | −799.2198 | −0.306 | C–O 1.16, C–O 1.16 | C–F 2.65, O–F 2.89 | 2.24 | 0.23 | yes |

### CO

| Started | Ended | Energy (eV) | E_slab (eV) | Adsorption energy (eV) | Its bonds (Å) | Closest contacts (Å) | Height (Å) | Face's largest move (Å) | Counts |
| --- | --- | --- | --- | --- | --- | --- | --- | --- | --- |
| whole | whole | −816.4416 | −799.2198 | −1.182 | O–C 1.12 | C–Pt 1.99, O–F 2.95 | 0.98 | 0.43 | yes |
| whole | whole | −816.4414 | −799.2198 | −1.182 | O–C 1.12 | C–Pt 1.98, O–F 2.95 | 0.97 | 0.43 | yes |
| whole | whole | −816.4411 | −799.2198 | −1.182 | O–C 1.12 | C–Pt 1.98, O–F 2.95 | 0.97 | 0.44 | yes |
| whole | whole | −816.4406 | −799.2198 | −1.181 | O–C 1.12 | C–Pt 1.98, O–F 2.95 | 1.00 | 0.42 | yes |
| whole | whole | −816.4402 | −799.2198 | −1.181 | O–C 1.12 | C–Pt 1.98, O–F 2.93 | 0.96 | 0.45 | yes |
| whole | whole | −815.5254 | −799.2198 | −0.266 | O–C 1.13 | O–F 2.98, C–F 3.06 | 1.82 | 0.21 | yes |
| whole | whole | −815.5159 | −799.2198 | −0.257 | O–C 1.13 | C–F 2.93, O–F 2.96 | 1.85 | 0.22 | yes |

### NH₃

| Started | Ended | Energy (eV) | E_slab (eV) | Adsorption energy (eV) | Its bonds (Å) | Closest contacts (Å) | Height (Å) | Face's largest move (Å) | Counts |
| --- | --- | --- | --- | --- | --- | --- | --- | --- | --- |
| whole | whole | −821.9882 | −799.2198 | −1.992 | N–H 1.01, N–H 1.01, N–H 1.03 | H–F 1.74, N–Pt 2.12 | 0.70 | 0.32 | yes |
| whole | whole | −821.9872 | −799.2198 | −1.991 | N–H 1.01, N–H 1.01, N–H 1.03 | H–F 1.74, N–Pt 2.12 | 0.70 | 0.32 | yes |
| whole | whole | −821.9871 | −799.2198 | −1.991 | N–H 1.01, N–H 1.01, N–H 1.03 | H–F 1.72, N–Pt 2.12 | 0.72 | 0.31 | yes |
| whole | whole | −821.9870 | −799.2198 | −1.990 | N–H 1.01, N–H 1.01, N–H 1.03 | H–F 1.74, N–Pt 2.12 | 0.71 | 0.31 | yes |
| whole | whole | −821.9870 | −799.2198 | −1.990 | N–H 1.01, N–H 1.01, N–H 1.03 | H–F 1.74, N–Pt 2.12 | 0.71 | 0.29 | yes |
| whole | whole | −821.9851 | −799.2198 | −1.989 | N–H 1.01, N–H 1.01, N–H 1.03 | H–F 1.73, N–Pt 2.12 | 0.72 | 0.32 | yes |
| whole | whole | −821.9850 | −799.2198 | −1.988 | N–H 1.01, N–H 1.01, N–H 1.03 | H–F 1.74, N–Pt 2.12 | 0.68 | 0.36 | yes |

For the most strongly bound try, NH₃, E = −821.9882 − (−799.2198) − (−20.7768) = −1.992 eV. The whole search took 11 minutes on a machine with 60 CPU cores.

## Result

| Molecule | PET-MAD (eV) | Closest contacts (Å) |
| --- | --- | --- |
| NH₃ | −1.99 | H–F 1.74, N–Pt 2.12 |
| H₂O | −1.28 | H–F 1.56, O–Pt 2.18 |
| CO | −1.18 | C–Pt 1.99, O–F 2.95 |
| CO₂ | −0.62 | O–Pt 2.46, C–F 2.65 |
| H₂O, split | 0.21 | H–F 0.97, O–Pt 1.96 |

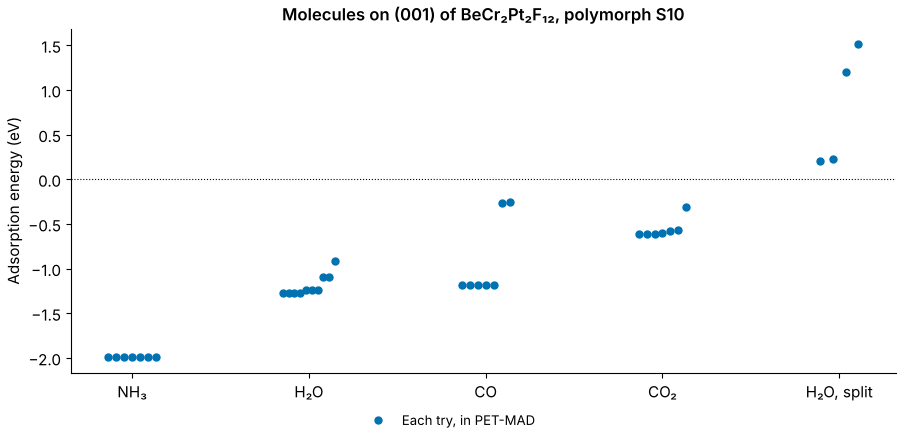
The adsorption energy at the end of each try that counts. Below zero the molecule is bound.

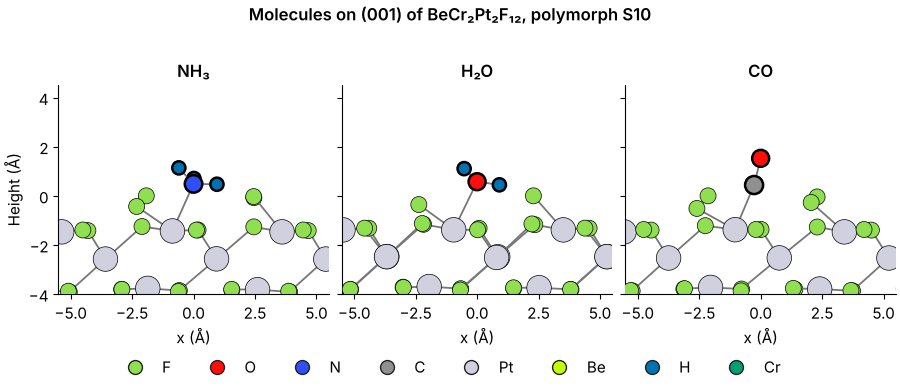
The geometries of the most strongly bound molecules in PET-MAD, seen along y, with a slice of the slab 7.2 Å deep. The molecule's atoms have heavy outlines and are drawn in front, and heights are from the face's outermost atom, which can lie outside the slice.

## Limits

These are static energies at 0 K for one molecule in each cell, with no zero-point energy or entropy. No barrier to splitting was calculated, and a search from random starts can miss the lowest site. Molecules with a spin, such as O₂, were left out, as PET-MAD has none. CO₂ was only started straight, and its lowest try stayed nearly so. Bent and bonded to the face, it might bind far more strongly. Spin–orbit coupling is left out, though it is strong in Pt. No try has a value in DFT, so these have no error bar.

## Warnings and later runs

These are from the report's output for this calculation, and apply here too.

PET-MAD usually overbinds CO₂. On other faces, DFT bound it more weakly in 95% of 257 checks, by a median of 0.15 eV, or 28%.
